# Raman spectra of a single crystal: Na5Zn3CuSi3Se3Cl18, polymorph F1

The nominal charges in Na5Zn3CuSi3Se3Cl18 are Na +1, Zn +2, Cu +1, Si +4, Se -2 and Cl -1.

The state of this polymorph that was run is F1-1.

The modes are from r²SCAN+rVV10, and the response to a field from r²SCAN, in our DFT code.

A single crystal shows a mode's Raman tensor entry by entry. With the laser polarised along i and the analyser along j, a line's area goes as the square of the entry ij, summed over a degenerate mode's partners, times (ν₀ − ν)⁴ (n + 1)/ν, as in a powder. The tensors are those calculated for the Raman spectrum, in the Cartesian axes of the relaxed cell, and are printed in its log.

The largest area is that of the mode at 353 cm⁻¹ (A) in the geometry yy, where the squared entry is 3.5136 Å⁴/amu. With that as 100, at 532 nm and 300 K, the areas are:

| cm⁻¹ | Symmetry | xx | yy | zz | yz | xz | xy |
| --- | --- | --- | --- | --- | --- | --- | --- |
| 25.2 | A | 2.1 | 1.0 | 9.7 | 1.0 | 2.6 | 1.6 |
| 29.9 | A | 34.8 | 8.7 | 22.2 | 10.7 | 0.6 | 1.8 |
| 32.6 | A | 3.2 | 7.1 | 2.5 | 3.3 | 0.5 | 1.5 |
| 38.4 | A | 27.8 | 15.5 | 2.5 | 2.0 | 5.3 | 7.6 |
| 39.7 | A | 6.8 | 18.2 | 9.4 | 4.9 | 0.4 | 2.0 |
| 41.9 | A | 0.0 | 5.9 | 8.7 | 6.8 | 0.1 | 3.4 |
| 45.0 | A | 13.1 | 6.6 | 1.6 | 0.0 | 1.7 | 3.4 |
| 45.3 | A | 5.5 | 0.0 | 0.0 | 11.7 | 7.5 | 0.2 |
| 48.0 | A | 83.0 | 42.7 | 7.3 | 0.9 | 0.7 | 2.2 |
| 49.7 | A | 21.0 | 6.1 | 0.6 | 4.6 | 6.6 | 2.1 |
| 52.1 | A | 2.6 | 0.1 | 12.9 | 25.6 | 4.2 | 0.1 |
| 54.5 | A | 1.8 | 21.3 | 19.5 | 0.1 | 0.1 | 1.2 |
| 57.6 | A | 2.1 | 14.9 | 0.0 | 3.5 | 0.2 | 2.2 |
| 59.5 | A | 0.6 | 51.1 | 8.1 | 0.8 | 0.7 | 1.4 |
| 62.0 | A | 23.0 | 12.8 | 22.0 | 1.2 | 0.8 | 1.5 |
| 64.7 | A | 13.6 | 1.3 | 0.9 | 0.0 | 4.3 | 0.7 |
| 65.7 | A | 13.3 | 3.8 | 1.6 | 7.2 | 0.0 | 0.6 |
| 65.9 | A | 0.7 | 15.2 | 2.7 | 0.8 | 1.9 | 4.8 |
| 69.0 | A | 4.0 | 9.7 | 0.0 | 0.7 | 0.4 | 0.4 |
| 73.2 | A | 8.2 | 3.6 | 16.2 | 0.6 | 0.4 | 4.3 |
| 74.8 | A | 10.4 | 0.6 | 1.7 | 2.4 | 0.4 | 10.1 |
| 76.2 | A | 2.4 | 1.8 | 6.8 | 0.9 | 21.3 | 0.9 |
| 79.8 | A | 1.9 | 31.5 | 2.1 | 2.0 | 0.6 | 2.5 |
| 82.4 | A | 1.8 | 0.4 | 0.0 | 3.8 | 3.8 | 1.5 |
| 84.2 | A | 8.8 | 71.9 | 19.9 | 4.4 | 1.1 | 3.5 |
| 86.6 | A | 0.0 | 7.5 | 1.9 | 2.5 | 1.0 | 1.5 |
| 87.2 | A | 0.0 | 0.4 | 14.5 | 14.6 | 2.0 | 20.0 |
| 91.4 | A | 7.4 | 0.1 | 0.5 | 5.8 | 2.4 | 1.5 |
| 94.1 | A | 14.6 | 12.2 | 4.3 | 3.6 | 8.4 | 0.4 |
| 100.7 | A | 8.3 | 12.2 | 0.4 | 4.8 | 0.2 | 0.6 |
| 102.6 | A | 8.2 | 0.4 | 8.1 | 11.0 | 5.5 | 0.0 |
| 103.4 | A | 0.3 | 0.0 | 4.9 | 0.5 | 0.0 | 3.7 |
| 109.2 | A | 5.6 | 0.2 | 0.0 | 4.6 | 3.4 | 0.4 |
| 111.1 | A | 13.4 | 17.2 | 2.2 | 2.2 | 0.2 | 0.8 |
| 112.8 | A | 0.3 | 1.4 | 0.0 | 11.0 | 2.9 | 10.0 |
| 115.0 | A | 0.7 | 30.7 | 28.5 | 3.3 | 0.9 | 5.5 |
| 119.5 | A | 4.9 | 0.2 | 0.0 | 6.6 | 9.8 | 5.9 |
| 121.3 | A | 1.0 | 15.7 | 3.9 | 8.5 | 2.2 | 3.7 |
| 122.4 | A | 10.8 | 10.1 | 0.0 | 28.8 | 0.4 | 2.7 |
| 126.6 | A | 8.4 | 1.2 | 4.7 | 2.6 | 3.3 | 7.6 |
| 130.7 | A | 1.2 | 7.0 | 2.7 | 7.0 | 0.0 | 1.4 |
| 131.5 | A | 1.6 | 1.2 | 9.3 | 26.8 | 1.1 | 0.4 |
| 133.4 | A | 6.3 | 12.3 | 3.7 | 1.1 | 0.2 | 19.8 |
| 134.1 | A | 0.1 | 0.7 | 5.1 | 3.4 | 4.1 | 0.2 |
| 138.0 | A | 0.6 | 4.5 | 0.0 | 1.9 | 5.0 | 31.2 |
| 139.9 | A | 3.3 | 8.5 | 0.1 | 10.0 | 1.7 | 1.2 |
| 141.9 | A | 0.3 | 1.7 | 6.2 | 5.9 | 0.2 | 1.1 |
| 146.6 | A | 1.1 | 1.2 | 12.1 | 3.0 | 0.4 | 8.5 |
| 150.1 | A | 13.4 | 14.0 | 2.2 | 4.4 | 4.6 | 14.5 |
| 154.6 | A | 0.8 | 8.9 | 0.4 | 3.2 | 1.2 | 0.7 |
| 157.2 | A | 14.0 | 0.3 | 15.8 | 1.5 | 0.1 | 0.5 |
| 159.0 | A | 2.7 | 10.2 | 17.4 | 0.1 | 0.3 | 4.0 |
| 161.4 | A | 0.0 | 25.9 | 12.7 | 0.2 | 9.4 | 8.6 |
| 164.6 | A | 13.8 | 1.2 | 3.2 | 9.7 | 4.0 | 9.8 |
| 169.7 | A | 0.3 | 0.9 | 2.1 | 3.0 | 0.4 | 2.2 |
| 174.2 | A | 7.9 | 1.7 | 1.8 | 0.1 | 0.8 | 6.3 |
| 180.2 | A | 0.1 | 15.8 | 0.3 | 0.1 | 0.0 | 9.0 |
| 185.1 | A | 6.2 | 28.8 | 1.3 | 2.3 | 4.9 | 4.1 |
| 190.7 | A | 14.8 | 16.2 | 6.2 | 0.4 | 3.8 | 4.2 |
| 191.2 | A | 1.5 | 7.4 | 1.7 | 1.3 | 0.1 | 0.6 |
| 192.7 | A | 4.6 | 27.4 | 0.5 | 4.0 | 0.2 | 0.6 |
| 196.1 | A | 6.8 | 19.1 | 10.7 | 7.1 | 0.3 | 2.5 |
| 197.4 | A | 32.9 | 3.8 | 7.0 | 0.6 | 0.6 | 0.2 |
| 199.4 | A | 17.2 | 2.4 | 10.5 | 10.9 | 25.1 | 0.6 |
| 199.9 | A | 2.9 | 12.8 | 11.5 | 2.9 | 9.9 | 0.8 |
| 206.7 | A | 1.2 | 0.4 | 0.0 | 2.3 | 10.3 | 0.1 |
| 208.3 | A | 0.1 | 7.1 | 6.5 | 9.8 | 7.0 | 6.1 |
| 209.2 | A | 10.9 | 4.2 | 21.1 | 12.3 | 0.4 | 0.5 |
| 216.9 | A | 0.5 | 24.1 | 8.0 | 7.4 | 9.8 | 0.6 |
| 222.7 | A | 27.2 | 1.8 | 30.9 | 15.2 | 1.3 | 0.9 |
| 224.9 | A | 7.9 | 1.7 | 1.8 | 0.0 | 15.0 | 3.4 |
| 226.6 | A | 1.5 | 0.2 | 5.3 | 2.0 | 1.4 | 0.3 |
| 230.4 | A | 10.8 | 0.1 | 3.1 | 0.7 | 8.5 | 19.1 |
| 236.6 | A | 1.6 | 0.1 | 0.2 | 0.1 | 0.0 | 0.9 |
| 243.0 | A | 0.7 | 0.5 | 1.4 | 0.9 | 0.3 | 2.3 |
| 255.8 | A | 7.1 | 6.6 | 26.5 | 2.2 | 0.3 | 0.7 |
| 257.2 | A | 8.8 | 11.4 | 11.3 | 0.6 | 1.9 | 3.4 |
| 261.8 | A | 0.5 | 11.4 | 1.0 | 0.0 | 0.0 | 2.3 |
| 270.9 | A | 71.9 | 14.9 | 37.9 | 0.2 | 0.1 | 0.2 |
| 273.0 | A | 41.3 | 1.4 | 2.4 | 0.3 | 7.4 | 0.1 |
| 282.5 | A | 0.6 | 4.8 | 12.2 | 0.0 | 0.0 | 0.5 |
| 292.5 | A | 13.6 | 14.8 | 20.0 | 0.0 | 0.4 | 0.1 |
| 294.5 | A | 3.2 | 0.9 | 0.4 | 0.5 | 0.0 | 0.9 |
| 308.8 | A | 19.4 | 28.9 | 6.1 | 0.7 | 0.1 | 0.8 |
| 341.6 | A | 86.8 | 94.1 | 48.8 | 0.0 | 0.7 | 1.3 |
| 347.5 | A | 92.8 | 61.7 | 69.7 | 3.6 | 0.4 | 0.0 |
| 352.6 | A | 66.6 | 100.0 | 88.3 | 7.3 | 0.0 | 0.0 |
| 510.5 | A | 0.1 | 0.3 | 0.1 | 2.7 | 2.8 | 0.3 |
| 523.9 | A | 0.0 | 0.1 | 1.6 | 0.7 | 0.4 | 0.0 |
| 530.0 | A | 2.6 | 0.0 | 0.3 | 0.0 | 2.9 | 0.8 |
| 536.6 | A | 2.0 | 7.6 | 0.6 | 1.6 | 0.4 | 0.8 |
| 548.1 | A | 2.4 | 1.0 | 4.0 | 0.0 | 1.3 | 0.3 |
| 554.8 | A | 1.2 | 3.3 | 0.1 | 3.1 | 0.2 | 0.1 |
| 562.4 | A | 5.7 | 2.5 | 2.0 | 0.3 | 0.1 | 0.6 |
| 578.7 | A | 4.3 | 0.3 | 0.0 | 0.5 | 5.2 | 0.2 |
| 585.4 | A | 0.1 | 0.0 | 0.2 | 5.0 | 0.1 | 1.2 |

The polar modes' values are for transverse waves, and a geometry that makes a longitudinal or an oblique wave would shift them.

The Raman tensors are static ones, which hold for a laser well below the crystal's electronic transitions. On its k-mesh, r²SCAN+rVV10 gives a gap of 2.98 eV and a smallest direct gap of 2.99 eV. The r²SCAN run for the field gives a gap of 3.03 eV on its own mesh. The laser's 2.33 eV is 0.65 eV below the smallest calculated gap, where the approach to resonance can already strengthen some lines more than others.

These gaps are only a guide to where absorption starts, since semilocal functionals tend to make gaps too small, a k-mesh can miss the band edges, and excitons are left out. The modes' frequencies and symmetries don't depend on the laser, but the strengths are those of scattering far from resonance, and a spectrum measured with this laser may have different ones.

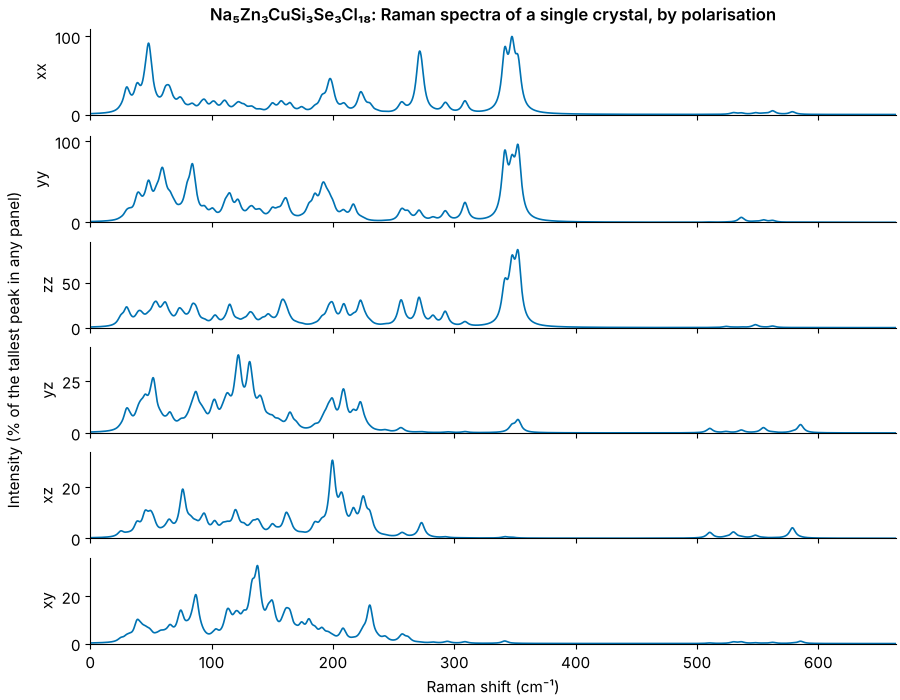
The Raman spectra of a single crystal of polymorph F1 of Na5Zn3CuSi3Se3Cl18 at 532 nm and 300 K, with resonance left out. Each panel's two letters are the Cartesian axes along which the incoming and the scattered light are polarised, and each has its own scale. Lines are drawn 6 cm⁻¹ wide.
